# The statistical mechanics of Zr2Si3Se9O

The nominal charges in Zr2Si3Se9O are Zr +4, Si +4, Se -2 and O -2. This works out the orderings within each of its polymorphs, which polymorph is lowest at each temperature, and whether it would split into other compounds. These energies come from a learned interatomic potential, not from DFT, and are for static structures at zero pressure. Heights are in meV per atom above the lowest state that the search found. A structure is given by its space group, its conventional cell in Å and degrees, and one atom of each site, with its Wyckoff position and fractional coordinates. Wave vectors and meshes refer to the primitive cell that was calculated, which isn't always the one printed. An atom's neighbours are those within 1.2 times the distance of its nearest, with each distance scaled by the two atoms' covalent radii, and any within the sum of those radii.

## Exchanges

The energy in eV to exchange two atoms and relax, from the cheapest to the dearest exchange tried:
In S1, in a cell of 45 atoms: O with Se, 0.84 to 2.34; Si with Zr, 1.17 to 2.83.
In S2, in a cell of 45 atoms: O with Se, 0.80 to 2.36; Si with Zr, 1.29 to 2.42.
In S3, in a cell of 45 atoms: O with Se, 0.93 to 2.36; Si with Zr, 1.35 to 2.36.
In S4, in a cell of 60 atoms: O with Se, 1.56 to 2.15; Si with Zr, 2.49 to 3.46.
In S5, in a cell of 45 atoms: O with Se, 0.45 to 2.48; Si with Zr, 0.95 to 2.80.
In S6, in a cell of 45 atoms: O with Se, 0.46 to 2.35; Si with Zr, 1.19 to 2.56.
In S7, in a cell of 60 atoms: O with Se, 1.54 to 2.07; Si with Zr, 2.51 to 3.81.
In S8, in a cell of 60 atoms: O with Se, 0.69 to 2.59; Si with Zr, 1.41 to 2.12.
In S9, in a cell of 60 atoms: O with Se, 1.02 to 2.54; Si with Zr, 1.48 to 3.21.
In S10, in a cell of 60 atoms: O with Se, 0.53 to 2.47; Si with Zr, 1.36 to 2.20.
In S11, in a cell of 60 atoms: O with Se, 0.65 to 2.73; Si with Zr, 1.43 to 2.62.
In S12, in a cell of 45 atoms: O with Se, 0.44 to 2.57; Si with Zr, 1.23 to 3.24.

## Competing phases

85 phases of these elements were relaxed in the same potential. They are known or predicted structures, some with an element swapped. The lowest mixture of them with the composition Zr2Si3Se9O, by shares of the atoms, with formation energies in eV per atom:
0.1000 of SiO2 (P3221), -3.1489
0.4000 of ZrSe2 (P-3m1), -1.5224
0.5000 of SiSe2 (P21/c), -0.5274
The mixture's formation energy is -1.1875 and that of the lowest state of Zr2Si3Se9O is -1.1332 eV per atom, so the crystal lies 54.3 meV/atom above the mixture at 0 K, without zero-point energy. At 0 K in this potential, Zr2Si3Se9O is unstable against decomposition into SiO2, ZrSe2 and SiSe2. A competing phase that the list lacks would raise that height.

Other phases, with the space group that each started in, its formation energy in eV per atom and its height in meV per atom above that mixture's plane, which isn't unique, as the mixture has fewer phases than elements:
ZrSe3 (P21/m) -1.239, 0
SiO2 (C2/c) -3.147, +2
SiO2 (I-42d) -3.139, +10
SiSe2 (Ibam) -0.516, +12
SiSe2 (I4/mcm) -0.502, +26
ZrSiO4 (I41/amd) -3.498, +148
ZrSe5 (Cmcm) -0.791, +164
ZrSi2O6 (C2/c) -3.315, +166
Zr2Se3 (Cc) -1.576, +173
Zr2Se3 (C2/m) -1.566, +183
ZrSeO (P4/nmm) -2.647, +186
Zr2Se3 (P-31c) -1.548, +201
ZrSiO4 (I41/a) -3.440, +206
ZrSeO (P213) -2.627, +206
Zr3SiO8 (I-42m) -3.591, +304
Zr3Se4 (P63/m) -1.541, +306
Zr3Se4 (C2/m) -1.524, +323
Zr3Se4 (Cmmm) -1.494, +352
ZrO2 (P21/c) -3.768, +376
ZrO2 (Pbca) -3.761, +383
ZrO2 (Pbca) -3.759, +385
Se (P3221) 0.000, +389
Se (P3121) 0.000, +389
ZrO2 (Pnma) -3.741, +403
Zr5Se6 (P-3m1) -1.528, +407
Se (P21/c) 0.020, +409
ZrSiSe (P4/nmm) -1.220, +441
ZrSe (P-6m2) -1.586, +503
Zr6O11 (Pmm2) -3.579, +554
Zr2O3 (Pnma) -3.383, +726
Si (Fd-3m) 0.000, +804
Si (P63/mmc) 0.014, +818
Si (P63/mmc) 0.103, +907
ZrSi2 (Cmcm) -0.661, +1138
ZrO (P-62m) -2.892, +1163
ZrSi (Cmcm) -0.960, +1336
ZrSi (Pnma) -0.959, +1338
Zr5Si3O (P63/mcm) -1.390, +1462
SiSe2O6 (P21/c) -1.553, +1503
Zr5Si4 (P41212) -0.932, +1530
ZrSe2O6 (P21/c) -1.831, +1557
Zr2Se (Pnnm) -1.082, +1573
Zr2Se (Pnma) -1.061, +1594
Zr2Se (P63/mmc) -1.041, +1615
Zr3SiO (Cmcm) -1.633, +1665
Zr3Si2 (P4/mbm) -0.910, +1685
Zr6SiSe2 (Pnnm) -1.003, +1698
Zr10Si7 (P-31m) -0.843, +1716
Zr20Si13 (P2/m) -0.846, +1766
Zr5Si3 (P63/mcm) -0.852, +1818
Zr2O (P-31m) -1.989, +1977
Zr8Se3 (C2/m) -0.879, +1982
Zr2Si (I4/mcm) -0.807, +1987
Zr2O (P312) -1.963, +2003
Zr2O (P-3m1) -1.925, +2041
Zr3Se (P42/n) -0.806, +2133
Zr3Se (I-4) -0.795, +2144
Zr5O2 (C2/c) -1.717, +2224
SeO2 (P42/mbc) -0.757, +2253
SeO2 (Pbam) -0.757, +2253
SeO2 (Pmc21) -0.752, +2258
SeO2 (Pmc21) -0.751, +2260
Zr3O (R-3c) -1.524, +2397
Zr3O (R32) -1.524, +2398
Zr3O (P6322) -1.523, +2399
Zr3Si (P42/n) -0.586, +2457
Zr9Se2 (Pbam) -0.560, +2611
Zr9Se2 (I41/amd) -0.560, +2611
Se2O5 (P21/c) -0.585, +2613
Zr4O (R-3) -1.224, +2671
Zr6O (P-31c) -0.885, +2980
Zr6O (P-31m) -0.872, +2993
Zr (Ibam) 0.000, +3789
Zr (P63/mmc) 0.001, +3790
Zr (Fm-3m) 0.045, +3834
Zr (Im-3m) 0.113, +3902
O2 (C2/m) 0.000, +4321
O2 (P41212) 0.000, +4322
O2 (C2/m) 0.000, +4322

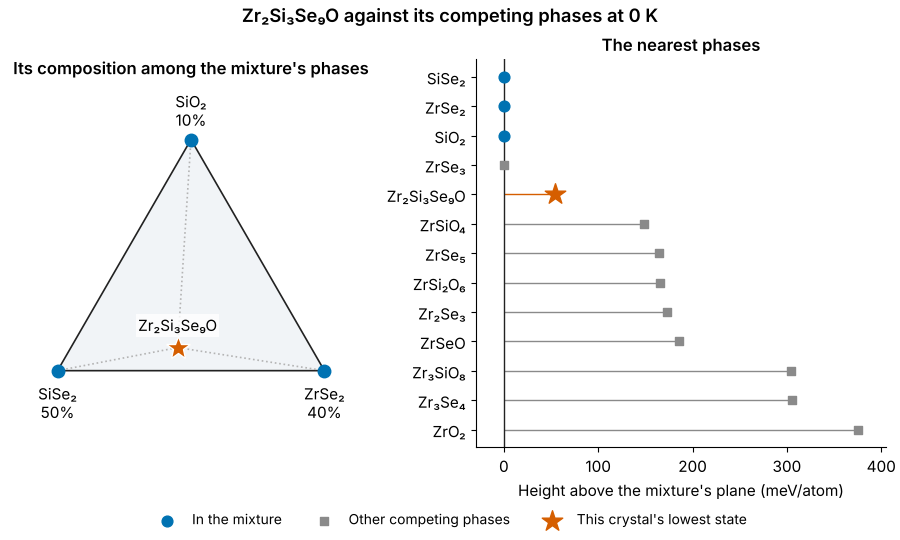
At 0 K the lowest state of Zr2Si3Se9O lies 54.3 meV/atom above the lowest mixture of the competing phases that were tried, which by shares of the atoms is 50% SiSe2, 40% ZrSe2 and 10% SiO2. On the right, the lowest form of each nearby phase is set against a plane through the mixture's energies. With fewer phases than elements that plane isn't unique, so the other phases' heights depend on its choice.

## The polymorphs against temperature

A polymorph is one ordered structure, or one framework with all its orderings, and states of nearly the same structure count as one. Its free energy is its static energy, with the free energy of its own orderings if it has any, plus harmonic vibrations, which for a framework are interpolated between those of up to three orderings. The symmetry copies of a framework's lowest ordering don't count as entropy in it. Polymorphs don't mix: at each temperature the crystal takes the one of lowest free energy. The harmonic estimate flatters floppy frameworks, above all when hot, and knows nothing of melting. Orderings are worked out for only a few frameworks at most, so any other polymorph has no entropy of mixing, and its free energy is an upper bound.

The polymorphs in order of free energy at 300 K, with the space group (at a tolerance of its own, so it can differ from the other tables') and the volume in Å³/atom of the lowest state, and the energy in meV per atom above the products: static, and then the free energy at 100, 300, 600 and 900 K:
S1, Cm, 25.45: +54.3; +54.6, +56.6, +59.5, +63.5
S3, Cm, 25.89: +57.4; +57.6, +59.3, +61.9, +65.6
S2, Cm, 25.80: +57.3; +57.5, +59.4, +62.0, +65.9
S4, Cm, 25.86: +58.5; +58.6, +60.1, +62.3, +65.7
S5, Cm, 25.99: +59.3; +59.4, +60.9, +63.1, +66.5
S6, P1, 25.46: +59.3; +59.6, +61.4, +64.1, +68.0
S7, Cm, 26.30: +59.6; +59.8, +61.5, +64.1, +67.8
S8, Cm, 26.60: +61.0; +61.1, +62.9, +65.3, +69.0
S9, Pm, 26.40: +61.1; +61.3, +63.0, +65.4, +69.1
S10, Cm, 26.06: +62.5; +62.5, +64.0, +66.0, +69.3
S11, Cm, 26.55: +63.4; +63.6, +65.2, +67.6, +71.2
S13, Pm, 26.58: +64.2; +64.1, +65.3, +67.0, +69.9
S15, P1, 27.00: +64.7; +64.6, +65.8, +67.4, +70.3
S12, P1, 25.06: +64.1; +64.0, +65.8, +68.3, +72.1
S18, P1, 26.37: +65.4; +65.2, +66.2, +67.5, +70.1
S24, P1, 28.61: +66.4; +66.5, +68.0, +70.2, +73.6
S317, Cm, 23.66: +91.6; +91.4, +92.9, +94.9, +98.1

Would Zr2Si3Se9O split into other compounds? At each temperature in K, its lowest polymorph, that polymorph's free energy in meV per atom above the products', so that it splits where this is positive, and the reaction:
0 (static): S1, +54.3; 2 Zr2Si3Se9O → SiO2 + 4 ZrSe2 + 5 SiSe2
100: S1, +54.6; 2 Zr2Si3Se9O → SiO2 + 4 ZrSe2 + 5 SiSe2
200: S1, +55.6; 2 Zr2Si3Se9O → SiO2 + 4 ZrSe2 + 5 SiSe2
300: S1, +56.6; 2 Zr2Si3Se9O → SiO2 + 4 ZrSe2 + 5 SiSe2
450: S1, +58.0; 2 Zr2Si3Se9O → SiO2 + 4 ZrSe2 + 5 SiSe2
600: S1, +59.5; 2 Zr2Si3Se9O → SiO2 + 4 ZrSe2 + 5 SiSe2
750: S1, +61.0; 2 Zr2Si3Se9O → SiO2 + 4 ZrSe2 + 5 SiSe2
900: S1, +63.5; 2 Zr2Si3Se9O → SiO2 + 4 ZrSe2 + 5 SiSe2

In this potential, at 100, 200, 300, 450, 600, 750 and 900 K Zr2Si3Se9O is unstable, and would split into SiO2, SiSe2 and ZrSe2. The products are the lowest mixture of the competing phases at each temperature, as ordered harmonic solids or ideal gases at 1 bar. There are no liquids, so a temperature at which a gas appears is rough. They form no solid solutions, which flatters a hot crystal. Nothing here says how fast it would split. Among the products at 0 K, SiSe2 came from a known structure with an element swapped.

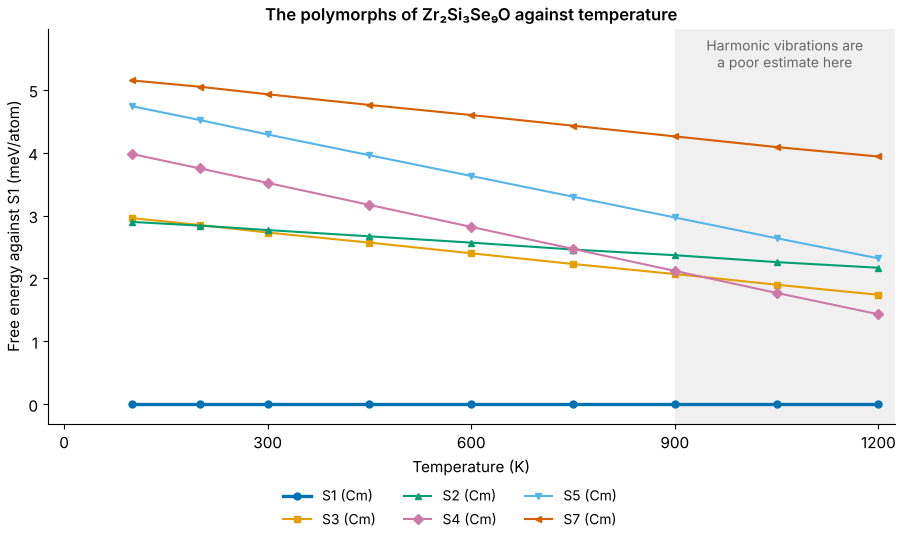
The free energies of the 6 polymorphs that come nearest to the lowest at some temperature up to 900 K, each with harmonic vibrations and any orderings of its own. The lowest is S1 from 100 to 900 K. The next is S3 at 300 K, 2.7 meV/atom higher, and S3 at 900 K, 2.1 meV/atom higher.

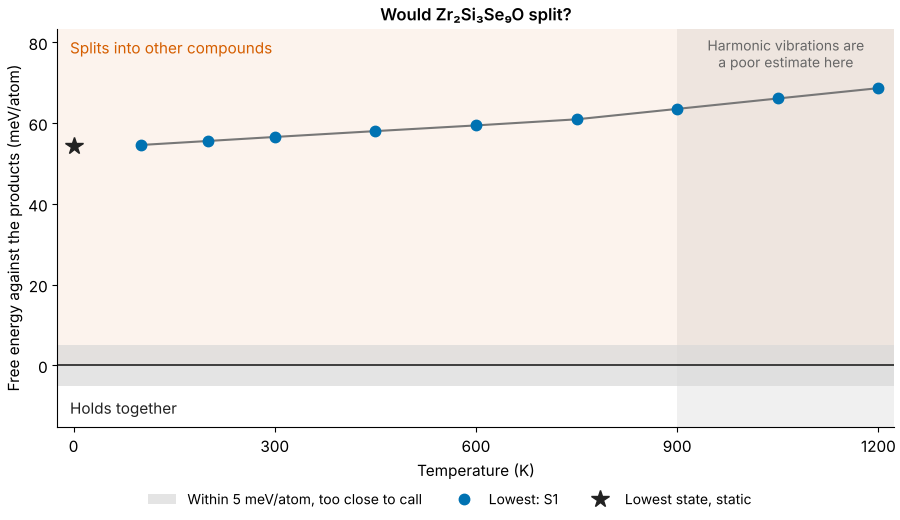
The free energy of the lowest polymorph against the lowest products at each temperature, in the learned potential with harmonic vibrations on both sides. It lies at +56.6 meV/atom at 300 K and +63.5 at 900 K. The products are SiO2, SiSe2 and ZrSe2 at 300 K, and the same at 900 K. They form no solid solutions, and nothing is allowed to melt.
